# Work function: BaSrMo3PbO9, polymorph F1

The slabs' levels are VASP's, in r²SCAN+rVV10.

The nominal charges in BaSrMo3PbO9 are Ba +2, Sr +2, Mo +4, Pb +2 and O -2.

## Set-up

The slabs are cut from F1-240, the ordering of polymorph F1 that stands for the most weight at 300 K, 44%. Some spins start up and the others down. No other order or filling of the orbitals was tried in the slabs. U is 0.6 eV on Mo, as calculated for this crystal. The crystal's cell and atoms were relaxed without U, and are kept. The slabs are those of the surface energies, with the same indices.

As it is calculated here the crystal is a metal, so it has a work function and no band edges. That is the energy from the Fermi level to the vacuum just outside a face.

## The (001) face

The slab has 60 atoms in 1 repeat of the crystal, and as cut is 10.0 Å thick. No thicker one was run in DFT.

This is VASP's electrostatic energy of an electron, averaged over planes, on the slab's own zero. Each pair is a height above the slab's middle in Å and the energy in eV.

```
−12.40 5.440; −11.90 5.440; −11.40 5.440; −10.90 5.440; −10.40 5.440; −9.90 5.440; −9.40 5.440; −8.90 5.440; −8.40 5.439; −7.90 5.433; −7.40 5.408; −6.90 5.291; −6.40 4.733; −5.90 1.800; −5.40 −11.777; −4.90 −15.037; −4.40 −2.574; −3.90 −1.890; −3.40 −8.053; −2.90 −8.275; −2.40 −0.222; −1.90 0.606; −1.40 −9.542; −0.90 −17.094; −0.40 −2.838; 0.10 −0.375; 0.60 −7.003; 1.10 −11.006; 1.60 −2.637; 2.10 0.596; 2.60 −6.308; 3.10 −17.500; 3.60 −5.339; 4.10 −0.694; 4.60 −4.753; 5.10 −8.820; 5.60 −1.155; 6.10 3.307; 6.60 4.561; 7.10 4.819; 7.60 4.876; 8.10 4.889; 8.60 4.892; 9.10 4.893; 9.60 4.893; 10.10 4.893; 10.60 4.893; 11.10 4.893; 11.60 4.893; 12.10 4.893; 12.60 4.893
```

The vacuum level, read 1.5 Å from the cell's edge, is 5.440 eV below the slab and 4.893 above it. It changes by 0.000 eV over the next 0.7 Å inward.

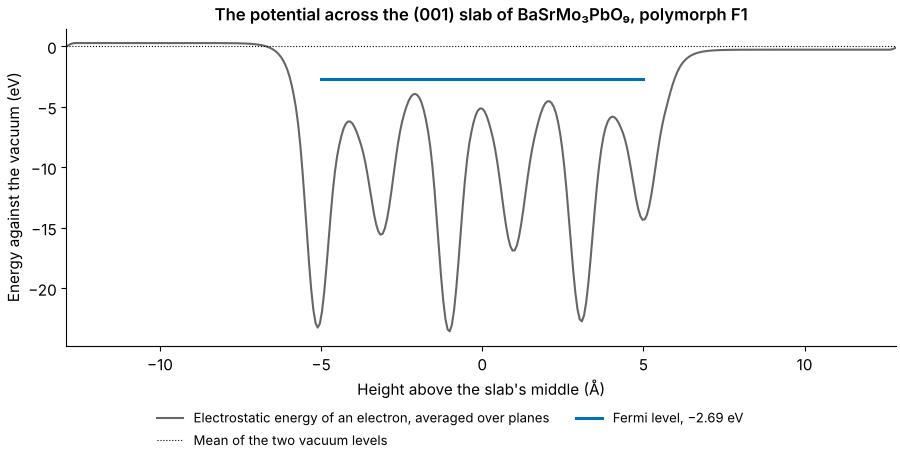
The potential across the (001) slab in r²SCAN+rVV10+U, with its Fermi level. The step at the cell's edge is the dipole correction.

At each point of the relaxation the driver returned the mean vacuum level and the Fermi level, in eV.

| Point | Vacuum | Fermi level | Difference |
| --- | --- | --- | --- |
| 1 | 5.135 | 2.414 | 2.721 |
| 2 | 5.167 | 2.479 | 2.688 |
| 3 | 5.170 | 2.449 | 2.721 |

```
 E-fermi :   2.4791     XC(G=0):  -6.2813     alpha+bet : -7.0039
```

The slab's Fermi level is 2.479 eV, so its work function is 2.96 and 2.41 eV below and above.

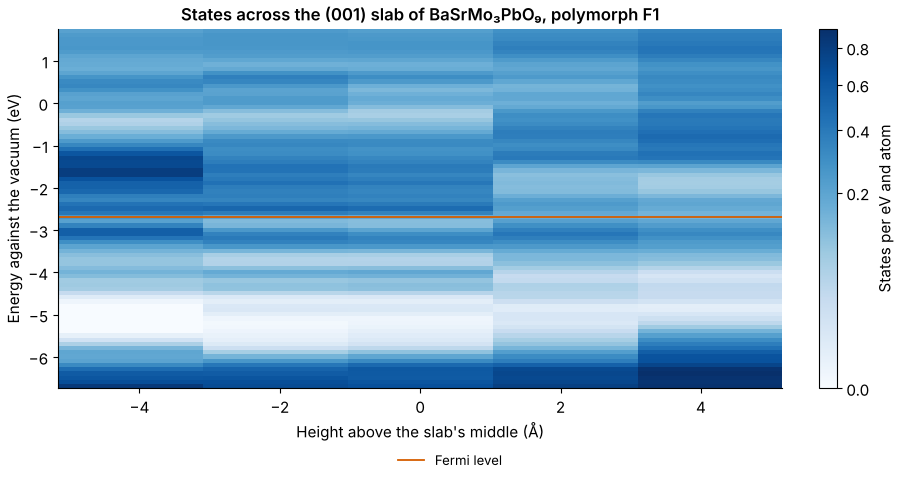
The density of states in slices across the (001) slab in r²SCAN+rVV10+U, counting only what lies within the atoms' spheres, with each atom shared between its two nearest slices. It comes from a 4×4×1 mesh with each level broadened by a Gaussian of 0.1 eV, so edges are blurred and a wide band can show false dips. The colour scale is stretched at its low end, so that faint states show.

To test the mesh, the starting geometry of (001) is run on 4×4×1 and on 6×6×1. The Fermi level and the planar averages, on each in turn:

```
 E-fermi :   2.4145     XC(G=0):  -6.3663     alpha+bet : -7.0041

−11.40 5.460; −9.90 5.454; −8.40 5.445; −6.90 5.263; −5.40 −11.584; −3.90 −1.061; −2.40 −0.711; −0.90 −17.156; 0.60 −7.032; 2.10 0.651; 3.60 −5.418; 5.10 −8.989; 6.60 4.368; 8.10 4.786; 9.60 4.800; 11.10 4.809

 E-fermi :   2.5257     XC(G=0):  -6.3263     alpha+bet : -7.0055

−11.40 5.588; −9.90 5.587; −8.40 5.586; −6.90 5.415; −5.40 −11.421; −3.90 −0.904; −2.40 −0.550; −0.90 −16.991; 0.60 −7.003; 2.10 0.554; 3.60 −5.657; 5.10 −9.146; 6.60 4.211; 8.10 4.631; 9.60 4.638; 11.10 4.640
```

The work function is 5.135 − (2.414) = 2.721 eV on the first, and 5.114 − (2.526) = 2.588 on the second.

## The (001) face of F1-34

The slab has 60 atoms in 1 repeat of the crystal, and as cut is 10.1 Å thick. No thicker one was run in DFT.

This is VASP's electrostatic energy of an electron, averaged over planes, on the slab's own zero. Each pair is a height above the slab's middle in Å and the energy in eV.

```
−12.46 5.774; −11.96 5.774; −11.46 5.774; −10.96 5.774; −10.46 5.774; −9.96 5.774; −9.46 5.773; −8.96 5.773; −8.46 5.771; −7.96 5.766; −7.46 5.745; −6.96 5.655; −6.46 5.232; −5.96 3.057; −5.46 −8.264; −4.96 −16.354; −4.46 −4.068; −3.96 −1.868; −3.46 −7.410; −2.96 −10.080; −2.46 −1.360; −1.96 0.756; −1.46 −7.658; −0.96 −17.756; −0.46 −3.449; 0.04 0.366; 0.54 −5.028; 1.04 −8.990; 1.54 −1.738; 2.04 0.275; 2.54 −8.336; 3.04 −17.041; 3.54 −3.360; 4.04 −0.533; 4.54 −6.183; 5.04 −9.789; 5.54 −1.839; 6.04 2.738; 6.54 3.959; 7.04 4.212; 7.54 4.273; 8.04 4.290; 8.54 4.296; 9.04 4.298; 9.54 4.299; 10.04 4.299; 10.54 4.299; 11.04 4.299; 11.54 4.299; 12.04 4.299; 12.54 4.299
```

The vacuum level, read 1.5 Å from the cell's edge, is 5.774 eV below the slab and 4.299 above it. It changes by 0.000 eV over the next 0.7 Å inward.

At each point of the relaxation the driver returned the mean vacuum level and the Fermi level, in eV.

| Point | Vacuum | Fermi level | Difference |
| --- | --- | --- | --- |
| 1 | 4.917 | 2.584 | 2.333 |
| 2 | 5.054 | 2.523 | 2.531 |
| 3 | 5.037 | 2.533 | 2.504 |
| 4 | 5.010 | 2.577 | 2.433 |
| 5 | 5.026 | 2.529 | 2.497 |
| 6 | 5.016 | 2.572 | 2.444 |
| 7 | 5.027 | 2.524 | 2.503 |
| 8 | 5.015 | 2.572 | 2.443 |

```
 E-fermi :   2.5331     XC(G=0):  -6.2446     alpha+bet : -6.9649
```

The slab's Fermi level is 2.533 eV, so its work function is 3.24 and 1.77 eV below and above.

## The (001) face of F1-106

The slab has 60 atoms in 1 repeat of the crystal, and as cut is 10.1 Å thick. No thicker one was run in DFT.

This is VASP's electrostatic energy of an electron, averaged over planes, on the slab's own zero. Each pair is a height above the slab's middle in Å and the energy in eV.

```
−12.43 5.649; −11.93 5.649; −11.43 5.648; −10.93 5.648; −10.43 5.648; −9.93 5.648; −9.43 5.648; −8.93 5.647; −8.43 5.647; −7.93 5.642; −7.43 5.621; −6.93 5.525; −6.43 5.065; −5.93 2.688; −5.43 −9.018; −4.93 −15.986; −4.43 −3.463; −3.93 −1.570; −3.43 −7.260; −2.93 −9.999; −2.43 −1.264; −1.93 0.882; −1.43 −7.091; −0.93 −17.956; −0.43 −3.857; 0.07 0.213; 0.57 −4.943; 1.07 −9.084; 1.57 −1.602; 2.07 0.585; 2.57 −8.078; 3.07 −16.850; 3.57 −3.526; 4.07 −0.553; 4.57 −6.165; 5.07 −9.750; 5.57 −1.739; 6.07 2.850; 6.57 4.045; 7.07 4.290; 7.57 4.346; 8.07 4.360; 8.57 4.364; 9.07 4.366; 9.57 4.367; 10.07 4.368; 10.57 4.368; 11.07 4.369; 11.57 4.369; 12.07 4.369; 12.57 4.369
```

The vacuum level, read 1.5 Å from the cell's edge, is 5.648 eV below the slab and 4.369 above it. It changes by 0.001 eV over the next 0.7 Å inward.

At each point of the relaxation the driver returned the mean vacuum level and the Fermi level, in eV.

| Point | Vacuum | Fermi level | Difference |
| --- | --- | --- | --- |
| 1 | 4.938 | 2.627 | 2.311 |
| 2 | 5.060 | 2.627 | 2.433 |
| 3 | 5.009 | 2.671 | 2.338 |
| 4 | 5.015 | 2.662 | 2.353 |
| 5 | 5.033 | 2.654 | 2.379 |
| 6 | 5.008 | 2.666 | 2.342 |
| 7 | 5.038 | 2.650 | 2.388 |
| 8 | 5.005 | 2.667 | 2.338 |

```
 E-fermi :   2.6705     XC(G=0):  -6.2565     alpha+bet : -6.9886
```

The slab's Fermi level is 2.671 eV, so its work function is 2.98 and 1.70 eV below and above.

## Result and limits

In r²SCAN+rVV10+U the work function is 2.96 and 2.41 eV on the two sides of (001). On (001) a finer mesh changes it by 0.13 eV. Where a face was relaxed in DFT, its error bar adds that to its last step's change in quadrature, and leaves out the slab's thickness and the functional. The faces are clean and in vacuum. Water, adsorbates or another termination add dipoles, which would move these levels. Spin–orbit coupling is left out. The error of U isn't in the bar.
